# The melt: density, structure, diffusion and viscosity: Mg5Sb4S2O9, polymorph S1

The nominal charges in Mg5Sb4S2O9 are Mg +2, Sb +3, S -2 and O -2.

Classical molecular dynamics of the melt in a learned interatomic potential, with diffusion from mean squared displacements and viscosity from the Green–Kubo relation. A melt has no memory of a polymorph, so this holds for the composition. The box holds 320 atoms for 82 ps, so the melt cannot part into two liquids or lose a gas as a real one might, and diffusion in so small a box is somewhat too slow. The nuclei are classical, and the potential has no explicit electrons.

A box of 320 atoms was melted at 2400 K and drawn out into a cube. Copies were run at 1.05, 1.2 and 1.35 times 1660 K, from which a slab of polymorph S1 showed signs of melting beside its melt in the runs on the crystal. The melting point may lie well below that. Each settled for 12 ps and was measured for 20 ps at zero pressure, and then ran for 50 ps at its mean volume with a weak thermostat. The time step was 2 fs.

A run is left out if it swelled to over 2.5 times the volume of the crystal at rest, as when something boils off, or if its volume drifted steadily by over 6% from the first three tenths of the measured stretch to the last three. So is any run hotter than one that swelled.

| T (K) | Volume over the crystal's | Drift (%) | Kept |
| --- | --- | --- | --- |
| 1740 | 1.18 ± 0.01 | 0.7 | yes |
| 1990 | 1.21 ± 0.01 | 0.9 | yes |
| 2240 | 1.25 ± 0.03 | -5.4 | yes |

At 2240 K the volume still changed by over 3%, so the values there are rough.

## Density and heat capacity

The enthalpy is measured from the crystal at rest, whose volume is 16.16 Å³ per atom. Errors are from five blocks, and are doubled, since a melt's blocks are correlated. The density is 1.66054 × 40.834/V, where 40.834 is the mean atomic mass.

| T set (K) | T found (K) | Enthalpy (meV/atom) | V (Å³/atom) | Density (g/cm³) |
| --- | --- | --- | --- | --- |
| 1740 | 1730 | 631.8 ± 13.7 | 19.06 ± 0.05 | 3.558 ± 0.009 |
| 1990 | 2014 | 745.1 ± 12.8 | 19.59 ± 0.21 | 3.462 ± 0.036 |
| 2240 | 2228 | 831.4 ± 15.0 | 20.15 ± 0.48 | 3.365 ± 0.079 |

A melt that is still settling, or boiling, shows a drift. These are successive tenths of each measured stretch, as the enthalpy and V.

| Tenth | 1740 K | 1990 K | 2240 K |
| --- | --- | --- | --- |
| 1 | 626.7, 18.81 | 763.5, 19.56 | 835.2, 20.33 |
| 2 | 626.6, 19.16 | 746.8, 19.19 | 852.0, 20.78 |
| 3 | 621.1, 19.03 | 724.7, 19.31 | 826.3, 21.30 |
| 4 | 624.5, 19.14 | 739.0, 19.93 | 849.4, 20.43 |
| 5 | 657.8, 19.10 | 747.9, 20.06 | 815.2, 19.84 |
| 6 | 656.7, 19.12 | 730.8, 19.88 | 805.6, 19.95 |
| 7 | 622.1, 18.83 | 728.2, 19.34 | 807.1, 19.82 |
| 8 | 614.4, 19.20 | 740.2, 19.66 | 826.8, 19.42 |
| 9 | 615.2, 19.08 | 768.9, 19.33 | 830.4, 19.71 |
| 10 | 653.3, 19.11 | 760.9, 19.61 | 866.2, 19.93 |

A straight line's slope is Σ (T − T̄) y / Σ (T − T̄)², with the temperatures found, and its error is from the points' errors or their scatter, whichever is larger. With y = ln V the expansion is 13.86/124819 = 111 ± 45 × 10⁻⁶/K, and with y the enthalpy the heat capacity is 50012/124819 = 0.4007 meV/K per atom, or 4.65 ± 0.47 k.

## Structure

g(r) is the density of one element's atoms at a distance r from another's, over their mean density. It was gathered in steps of 0.05 Å, and is printed in steps of 0.1 Å from the first that isn't empty.

At 1740 K:

| r (Å) | O–O | O–Mg | O–S | O–Sb | Mg–Mg | Mg–S | Mg–Sb | S–S | S–Sb | Sb–Sb |
| --- | --- | --- | --- | --- | --- | --- | --- | --- | --- | --- |
| 1.65 | 0 | 0.12 | 0 | 0.01 | 0 | 0 | 0 | 0 | 0 | 0 |
| 1.75 | 0 | 1.45 | 0 | 0.44 | 0 | 0 | 0 | 0 | 0 | 0 |
| 1.85 | 0 | 4.68 | 0 | 3.87 | 0 | 0 | 0 | 0 | 0 | 0 |
| 1.95 | 0 | 6.83 | 0 | 7.20 | 0 | 0 | 0 | 0.25 | 0 | 0 |
| 2.05 | 0 | 5.82 | 0 | 5.15 | 0 | 0.06 | 0 | 0.42 | 0 | 0 |
| 2.15 | 0 | 4.01 | 0 | 2.36 | 0 | 0.34 | 0 | 0.49 | 0.28 | 0 |
| 2.25 | 0.04 | 2.60 | 0 | 1.04 | 0 | 1.21 | 0 | 0.26 | 1.29 | 0 |
| 2.35 | 0.18 | 1.53 | 0 | 0.55 | 0.02 | 2.06 | 0 | 0.13 | 2.97 | 0 |
| 2.45 | 0.55 | 1.00 | 0.01 | 0.32 | 0.07 | 2.63 | 0 | 0.04 | 3.33 | 0 |
| 2.55 | 1.05 | 0.71 | 0.03 | 0.27 | 0.26 | 2.28 | 0.03 | 0.01 | 2.38 | 0 |
| 2.65 | 1.79 | 0.54 | 0.11 | 0.26 | 0.64 | 2.03 | 0.12 | 0.02 | 1.62 | 0.02 |
| 2.75 | 2.25 | 0.44 | 0.21 | 0.26 | 1.09 | 1.58 | 0.32 | 0.09 | 1.06 | 0.01 |
| 2.85 | 2.55 | 0.41 | 0.47 | 0.30 | 1.61 | 1.20 | 0.75 | 0.13 | 0.80 | 0.05 |
| 2.95 | 2.51 | 0.42 | 0.83 | 0.33 | 2.01 | 1.02 | 1.22 | 0.18 | 0.67 | 0.12 |
| 3.05 | 2.25 | 0.44 | 1.11 | 0.33 | 2.27 | 0.75 | 1.68 | 0.44 | 0.66 | 0.26 |
| 3.15 | 2.04 | 0.46 | 1.39 | 0.38 | 2.40 | 0.68 | 2.00 | 0.58 | 0.79 | 0.41 |
| 3.25 | 1.82 | 0.50 | 1.66 | 0.42 | 2.29 | 0.64 | 2.23 | 0.92 | 0.85 | 0.72 |
| 3.35 | 1.59 | 0.58 | 1.71 | 0.49 | 2.30 | 0.62 | 2.35 | 1.32 | 0.93 | 0.94 |
| 3.45 | 1.40 | 0.65 | 1.65 | 0.56 | 2.09 | 0.59 | 2.34 | 1.39 | 0.90 | 1.20 |
| 3.55 | 1.25 | 0.73 | 1.52 | 0.59 | 2.01 | 0.55 | 2.26 | 1.65 | 0.88 | 1.34 |
| 3.65 | 1.08 | 0.81 | 1.44 | 0.67 | 1.64 | 0.57 | 1.98 | 1.94 | 0.94 | 1.44 |
| 3.75 | 0.94 | 0.94 | 1.37 | 0.76 | 1.41 | 0.64 | 1.69 | 1.94 | 0.95 | 1.56 |
| 3.85 | 0.84 | 0.97 | 1.18 | 0.84 | 1.17 | 0.63 | 1.44 | 1.81 | 0.92 | 1.34 |
| 3.95 | 0.79 | 1.08 | 1.05 | 0.95 | 1.02 | 0.65 | 1.12 | 1.65 | 0.90 | 1.37 |
| 4.05 | 0.73 | 1.16 | 0.89 | 0.99 | 0.90 | 0.71 | 0.92 | 1.76 | 0.94 | 1.29 |
| 4.15 | 0.70 | 1.20 | 0.85 | 1.09 | 0.82 | 0.75 | 0.83 | 1.55 | 0.96 | 1.14 |
| 4.25 | 0.65 | 1.29 | 0.75 | 1.20 | 0.70 | 0.77 | 0.69 | 1.24 | 0.97 | 1.06 |
| 4.35 | 0.67 | 1.35 | 0.73 | 1.28 | 0.70 | 0.81 | 0.69 | 1.11 | 1.04 | 1.00 |
| 4.45 | 0.67 | 1.42 | 0.74 | 1.34 | 0.63 | 0.86 | 0.66 | 1.04 | 1.04 | 0.97 |
| 4.55 | 0.70 | 1.42 | 0.70 | 1.38 | 0.66 | 0.87 | 0.58 | 0.98 | 1.01 | 0.94 |
| 4.65 | 0.73 | 1.40 | 0.72 | 1.35 | 0.62 | 0.95 | 0.61 | 1.01 | 1.09 | 0.94 |
| 4.75 | 0.78 | 1.35 | 0.74 | 1.33 | 0.66 | 0.98 | 0.63 | 0.90 | 1.17 | 0.93 |
| 4.85 | 0.84 | 1.28 | 0.77 | 1.27 | 0.70 | 0.99 | 0.63 | 0.88 | 1.16 | 0.97 |
| 4.95 | 0.92 | 1.21 | 0.76 | 1.24 | 0.71 | 1.07 | 0.66 | 0.85 | 1.13 | 0.90 |
| 5.05 | 0.99 | 1.12 | 0.83 | 1.16 | 0.80 | 1.11 | 0.71 | 0.89 | 1.15 | 0.96 |
| 5.15 | 1.06 | 1.03 | 0.85 | 1.12 | 0.79 | 1.13 | 0.77 | 0.82 | 1.12 | 0.94 |
| 5.25 | 1.12 | 0.96 | 0.91 | 1.06 | 0.86 | 1.11 | 0.81 | 1.01 | 1.18 | 0.98 |
| 5.35 | 1.15 | 0.88 | 0.94 | 1.00 | 0.94 | 1.09 | 0.86 | 0.93 | 1.15 | 0.98 |
| 5.45 | 1.19 | 0.86 | 1.00 | 0.97 | 0.92 | 1.09 | 0.92 | 0.97 | 1.15 | 1.03 |
| 5.55 | 1.19 | 0.82 | 1.03 | 0.93 | 1.03 | 1.02 | 1.00 | 0.98 | 1.08 | 1.06 |
| 5.65 | 1.20 | 0.81 | 1.03 | 0.92 | 1.11 | 0.95 | 1.01 | 0.91 | 1.03 | 1.10 |
| 5.75 | 1.19 | 0.78 | 1.07 | 0.88 | 1.14 | 0.93 | 1.12 | 0.98 | 0.99 | 1.13 |
| 5.85 | 1.14 | 0.79 | 1.11 | 0.88 | 1.18 | 0.96 | 1.15 | 1.03 | 1.00 | 1.15 |
| 5.95 | 1.13 | 0.80 | 1.09 | 0.87 | 1.18 | 0.93 | 1.16 | 1.01 | 1.01 | 1.11 |

At 1990 K:

| r (Å) | O–O | O–Mg | O–S | O–Sb | Mg–Mg | Mg–S | Mg–Sb | S–S | S–Sb | Sb–Sb |
| --- | --- | --- | --- | --- | --- | --- | --- | --- | --- | --- |
| 1.65 | 0 | 0.21 | 0 | 0.01 | 0 | 0 | 0 | 0 | 0 | 0 |
| 1.75 | 0 | 1.72 | 0 | 0.64 | 0 | 0 | 0 | 0 | 0 | 0 |
| 1.85 | 0 | 4.91 | 0 | 4.05 | 0 | 0 | 0 | 0 | 0 | 0 |
| 1.95 | 0 | 6.37 | 0 | 6.83 | 0 | 0.01 | 0 | 0.02 | 0 | 0 |
| 2.05 | 0 | 5.68 | 0 | 5.01 | 0 | 0.09 | 0 | 0.06 | 0.01 | 0 |
| 2.15 | 0.01 | 3.84 | 0 | 2.56 | 0 | 0.37 | 0 | 0.09 | 0.33 | 0 |
| 2.25 | 0.06 | 2.55 | 0 | 1.22 | 0 | 1.29 | 0 | 0.06 | 1.45 | 0 |
| 2.35 | 0.22 | 1.60 | 0.01 | 0.62 | 0.04 | 2.17 | 0 | 0 | 2.75 | 0 |
| 2.45 | 0.56 | 0.98 | 0.01 | 0.38 | 0.13 | 2.49 | 0.01 | 0.01 | 3.34 | 0 |
| 2.55 | 1.13 | 0.76 | 0.05 | 0.31 | 0.35 | 2.32 | 0.04 | 0.04 | 2.59 | 0 |
| 2.65 | 1.74 | 0.58 | 0.15 | 0.28 | 0.69 | 2.06 | 0.12 | 0.03 | 1.72 | 0 |
| 2.75 | 2.07 | 0.50 | 0.32 | 0.27 | 1.15 | 1.60 | 0.39 | 0.07 | 1.20 | 0.01 |
| 2.85 | 2.40 | 0.45 | 0.52 | 0.27 | 1.68 | 1.28 | 0.71 | 0.09 | 0.88 | 0.07 |
| 2.95 | 2.31 | 0.46 | 0.87 | 0.32 | 2.05 | 0.95 | 1.21 | 0.23 | 0.87 | 0.11 |
| 3.05 | 2.16 | 0.45 | 1.19 | 0.33 | 2.27 | 0.80 | 1.59 | 0.35 | 0.81 | 0.26 |
| 3.15 | 2.00 | 0.49 | 1.48 | 0.36 | 2.37 | 0.65 | 1.91 | 0.68 | 0.82 | 0.49 |
| 3.25 | 1.80 | 0.51 | 1.55 | 0.42 | 2.48 | 0.64 | 2.14 | 0.99 | 0.80 | 0.77 |
| 3.35 | 1.57 | 0.56 | 1.66 | 0.47 | 2.28 | 0.59 | 2.18 | 1.42 | 0.94 | 0.98 |
| 3.45 | 1.43 | 0.66 | 1.67 | 0.53 | 2.14 | 0.63 | 2.18 | 1.59 | 0.88 | 1.25 |
| 3.55 | 1.21 | 0.73 | 1.58 | 0.56 | 1.90 | 0.58 | 2.10 | 1.71 | 0.98 | 1.36 |
| 3.65 | 1.09 | 0.80 | 1.49 | 0.66 | 1.66 | 0.61 | 1.87 | 1.82 | 0.89 | 1.39 |
| 3.75 | 1.01 | 0.88 | 1.32 | 0.72 | 1.51 | 0.61 | 1.67 | 1.86 | 0.90 | 1.54 |
| 3.85 | 0.88 | 0.98 | 1.23 | 0.82 | 1.26 | 0.66 | 1.32 | 1.77 | 0.92 | 1.41 |
| 3.95 | 0.80 | 1.04 | 1.14 | 0.90 | 1.14 | 0.74 | 1.13 | 1.76 | 0.89 | 1.34 |
| 4.05 | 0.72 | 1.12 | 1.00 | 1.02 | 0.92 | 0.75 | 0.92 | 1.46 | 0.96 | 1.20 |
| 4.15 | 0.68 | 1.20 | 0.91 | 1.07 | 0.81 | 0.76 | 0.80 | 1.37 | 0.91 | 1.13 |
| 4.25 | 0.66 | 1.26 | 0.86 | 1.15 | 0.71 | 0.82 | 0.74 | 1.17 | 0.98 | 1.02 |
| 4.35 | 0.65 | 1.34 | 0.81 | 1.25 | 0.71 | 0.86 | 0.70 | 0.96 | 0.97 | 1.05 |
| 4.45 | 0.63 | 1.39 | 0.77 | 1.30 | 0.68 | 0.91 | 0.67 | 1.09 | 0.97 | 1.01 |
| 4.55 | 0.70 | 1.37 | 0.74 | 1.32 | 0.63 | 0.99 | 0.64 | 0.91 | 1.03 | 0.94 |
| 4.65 | 0.73 | 1.38 | 0.77 | 1.34 | 0.66 | 1.04 | 0.66 | 0.96 | 1.07 | 1.01 |
| 4.75 | 0.78 | 1.36 | 0.78 | 1.32 | 0.68 | 1.03 | 0.68 | 0.82 | 1.08 | 0.99 |
| 4.85 | 0.85 | 1.25 | 0.79 | 1.29 | 0.69 | 1.11 | 0.69 | 0.90 | 1.10 | 0.96 |
| 4.95 | 0.87 | 1.19 | 0.82 | 1.22 | 0.68 | 1.09 | 0.69 | 0.87 | 1.17 | 0.92 |
| 5.05 | 0.96 | 1.13 | 0.84 | 1.19 | 0.72 | 1.15 | 0.73 | 0.71 | 1.13 | 0.97 |
| 5.15 | 1.00 | 1.03 | 0.89 | 1.10 | 0.82 | 1.17 | 0.77 | 0.78 | 1.12 | 0.96 |
| 5.25 | 1.06 | 0.94 | 0.94 | 1.05 | 0.86 | 1.15 | 0.81 | 0.89 | 1.07 | 0.99 |
| 5.35 | 1.11 | 0.92 | 0.96 | 1.03 | 0.92 | 1.10 | 0.86 | 0.91 | 1.09 | 0.97 |
| 5.45 | 1.14 | 0.88 | 1.00 | 0.97 | 0.97 | 1.13 | 0.91 | 0.97 | 1.08 | 1.03 |
| 5.55 | 1.17 | 0.84 | 1.02 | 0.93 | 1.05 | 1.04 | 0.98 | 0.98 | 1.05 | 1.04 |
| 5.65 | 1.19 | 0.81 | 1.07 | 0.91 | 1.11 | 1.07 | 1.03 | 1.02 | 1.00 | 1.11 |
| 5.75 | 1.17 | 0.82 | 1.05 | 0.89 | 1.13 | 1.02 | 1.08 | 1.04 | 1.06 | 1.14 |
| 5.85 | 1.15 | 0.80 | 1.09 | 0.89 | 1.10 | 0.96 | 1.12 | 1.08 | 0.99 | 1.11 |
| 5.95 | 1.13 | 0.80 | 1.08 | 0.88 | 1.12 | 0.93 | 1.15 | 1.08 | 0.99 | 1.10 |

At 2240 K:

| r (Å) | O–O | O–Mg | O–S | O–Sb | Mg–Mg | Mg–S | Mg–Sb | S–S | S–Sb | Sb–Sb |
| --- | --- | --- | --- | --- | --- | --- | --- | --- | --- | --- |
| 1.55 | 0 | 0.01 | 0.04 | 0 | 0 | 0 | 0 | 0 | 0 | 0 |
| 1.65 | 0 | 0.31 | 0.06 | 0.03 | 0 | 0 | 0 | 0 | 0 | 0 |
| 1.75 | 0 | 2.09 | 0.04 | 0.83 | 0 | 0 | 0 | 0 | 0 | 0 |
| 1.85 | 0 | 4.87 | 0.03 | 4.10 | 0 | 0 | 0 | 0.11 | 0 | 0 |
| 1.95 | 0 | 6.28 | 0.01 | 6.29 | 0 | 0 | 0 | 0.36 | 0 | 0 |
| 2.05 | 0 | 5.41 | 0 | 4.89 | 0 | 0.08 | 0 | 0.47 | 0.04 | 0 |
| 2.15 | 0.02 | 3.80 | 0 | 2.51 | 0 | 0.44 | 0 | 0.53 | 0.42 | 0 |
| 2.25 | 0.07 | 2.54 | 0 | 1.39 | 0.01 | 1.23 | 0 | 0.32 | 1.51 | 0 |
| 2.35 | 0.24 | 1.63 | 0.01 | 0.70 | 0.05 | 1.87 | 0 | 0.17 | 2.74 | 0 |
| 2.45 | 0.62 | 1.15 | 0.02 | 0.45 | 0.20 | 2.27 | 0.02 | 0.13 | 2.95 | 0 |
| 2.55 | 1.09 | 0.81 | 0.06 | 0.36 | 0.48 | 2.17 | 0.05 | 0.07 | 2.50 | 0.01 |
| 2.65 | 1.54 | 0.68 | 0.19 | 0.31 | 0.79 | 1.85 | 0.16 | 0.03 | 1.88 | 0.02 |
| 2.75 | 2.04 | 0.55 | 0.38 | 0.31 | 1.25 | 1.45 | 0.42 | 0.14 | 1.35 | 0.06 |
| 2.85 | 2.27 | 0.50 | 0.53 | 0.31 | 1.78 | 1.16 | 0.73 | 0.20 | 1.14 | 0.14 |
| 2.95 | 2.24 | 0.48 | 0.84 | 0.34 | 2.00 | 0.91 | 1.19 | 0.30 | 0.93 | 0.23 |
| 3.05 | 2.16 | 0.47 | 1.10 | 0.37 | 2.34 | 0.80 | 1.53 | 0.59 | 0.82 | 0.35 |
| 3.15 | 2.00 | 0.49 | 1.35 | 0.42 | 2.35 | 0.73 | 1.81 | 0.62 | 0.88 | 0.59 |
| 3.25 | 1.77 | 0.55 | 1.42 | 0.45 | 2.24 | 0.66 | 2.03 | 0.99 | 0.83 | 0.88 |
| 3.35 | 1.64 | 0.60 | 1.58 | 0.49 | 2.27 | 0.59 | 2.13 | 1.24 | 0.93 | 0.95 |
| 3.45 | 1.43 | 0.65 | 1.57 | 0.53 | 2.09 | 0.58 | 2.08 | 1.28 | 0.94 | 1.19 |
| 3.55 | 1.27 | 0.73 | 1.54 | 0.59 | 1.78 | 0.61 | 2.09 | 1.58 | 0.90 | 1.30 |
| 3.65 | 1.17 | 0.78 | 1.42 | 0.66 | 1.66 | 0.60 | 1.89 | 1.53 | 0.91 | 1.42 |
| 3.75 | 1.05 | 0.89 | 1.34 | 0.72 | 1.48 | 0.55 | 1.67 | 1.69 | 0.99 | 1.41 |
| 3.85 | 0.93 | 0.99 | 1.20 | 0.81 | 1.26 | 0.63 | 1.44 | 1.65 | 0.95 | 1.30 |
| 3.95 | 0.87 | 1.06 | 1.07 | 0.87 | 1.07 | 0.63 | 1.18 | 1.56 | 0.93 | 1.18 |
| 4.05 | 0.76 | 1.12 | 1.01 | 0.93 | 0.98 | 0.70 | 0.97 | 1.28 | 0.96 | 1.17 |
| 4.15 | 0.73 | 1.18 | 0.92 | 1.05 | 0.88 | 0.71 | 0.88 | 1.34 | 0.98 | 1.10 |
| 4.25 | 0.71 | 1.25 | 0.89 | 1.13 | 0.81 | 0.80 | 0.77 | 1.18 | 1.01 | 1.02 |
| 4.35 | 0.69 | 1.34 | 0.82 | 1.20 | 0.71 | 0.79 | 0.73 | 1.13 | 0.98 | 1.08 |
| 4.45 | 0.72 | 1.40 | 0.81 | 1.26 | 0.73 | 0.87 | 0.70 | 1.18 | 1.00 | 1.01 |
| 4.55 | 0.71 | 1.38 | 0.74 | 1.31 | 0.74 | 0.90 | 0.65 | 1.15 | 1.01 | 0.90 |
| 4.65 | 0.75 | 1.40 | 0.79 | 1.28 | 0.70 | 0.96 | 0.69 | 0.92 | 1.06 | 0.93 |
| 4.75 | 0.79 | 1.35 | 0.80 | 1.28 | 0.70 | 1.06 | 0.66 | 0.97 | 1.04 | 0.92 |
| 4.85 | 0.85 | 1.28 | 0.81 | 1.29 | 0.71 | 1.02 | 0.69 | 0.94 | 1.09 | 0.95 |
| 4.95 | 0.88 | 1.25 | 0.80 | 1.21 | 0.76 | 1.06 | 0.69 | 0.98 | 1.13 | 0.98 |
| 5.05 | 0.95 | 1.14 | 0.80 | 1.17 | 0.77 | 1.13 | 0.75 | 0.99 | 1.13 | 0.95 |
| 5.15 | 1.02 | 1.07 | 0.86 | 1.12 | 0.85 | 1.10 | 0.76 | 0.97 | 1.14 | 0.95 |
| 5.25 | 1.04 | 0.99 | 0.89 | 1.08 | 0.89 | 1.08 | 0.82 | 0.88 | 1.10 | 0.93 |
| 5.35 | 1.08 | 0.94 | 0.94 | 1.02 | 0.96 | 1.08 | 0.86 | 0.92 | 1.06 | 0.98 |
| 5.45 | 1.12 | 0.90 | 0.99 | 0.98 | 0.99 | 1.06 | 0.94 | 0.94 | 1.09 | 1.03 |
| 5.55 | 1.14 | 0.86 | 0.96 | 0.96 | 1.03 | 1.04 | 0.97 | 0.97 | 1.07 | 1.04 |
| 5.65 | 1.18 | 0.83 | 1.01 | 0.93 | 1.08 | 1.03 | 1.00 | 0.96 | 1.02 | 1.01 |
| 5.75 | 1.16 | 0.82 | 1.03 | 0.92 | 1.12 | 1.00 | 1.05 | 1.07 | 0.97 | 1.06 |
| 5.85 | 1.13 | 0.84 | 1.02 | 0.89 | 1.14 | 0.96 | 1.10 | 1.04 | 0.99 | 1.16 |
| 5.95 | 1.15 | 0.84 | 1.05 | 0.89 | 1.16 | 0.92 | 1.08 | 0.98 | 0.99 | 1.09 |

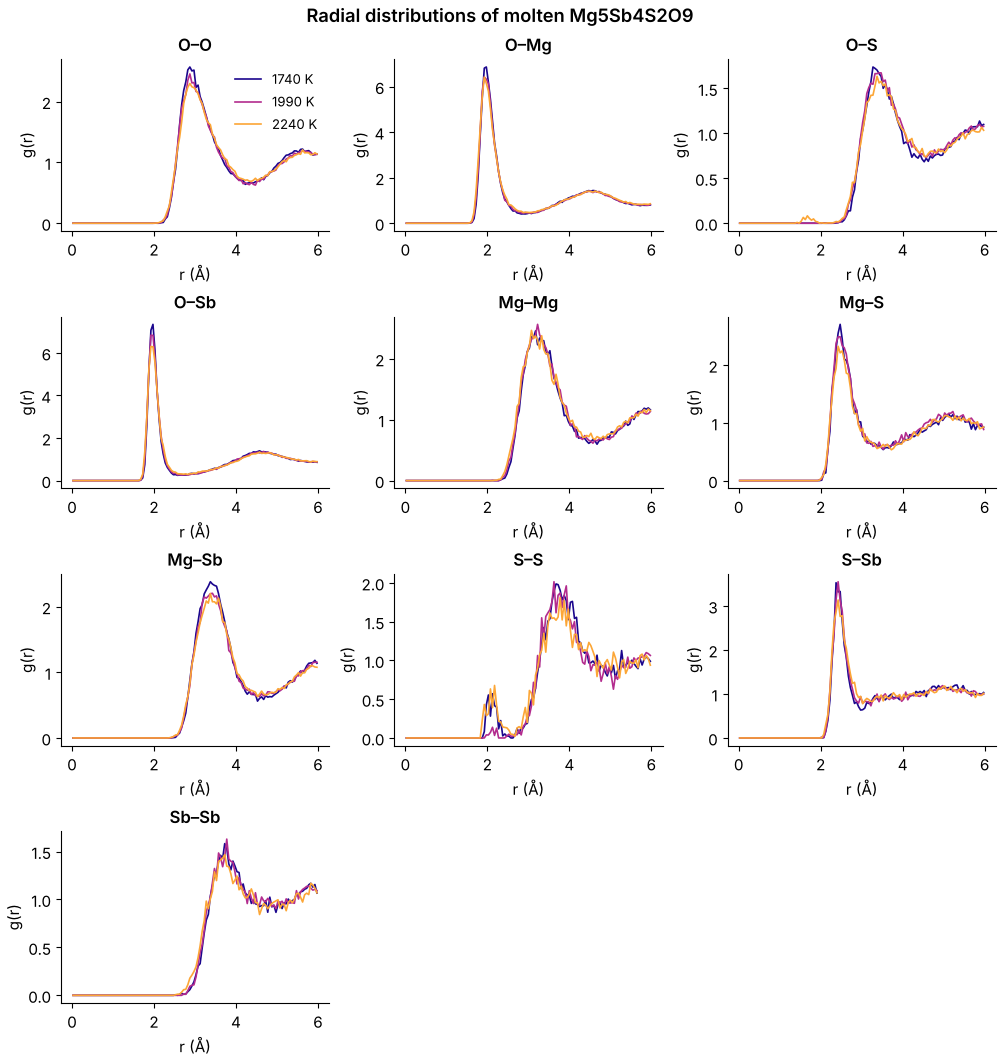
The radial distribution of each pair of elements in molten Mg5Sb4S2O9, at 1740, 1990 and 2240 K.

The number of neighbours is the integral of 4πr²ρ g(r) out to the minimum after the first peak, on the finer steps. A peak under 0.8 doesn't count, and a pair is left out unless g(r), smoothed, then falls to under 1 and under 0.6 of the peak within the range gathered.

| T (K) | Pair | Peak (Å) | Height | Minimum (Å) | Of the second round the first | Of the first round the second |
| --- | --- | --- | --- | --- | --- | --- |
| 1740 | O–O | 2.88 | 2.6 | 4.35 | 8.56 | 8.56 |
| 1990 | O–O | 2.88 | 2.5 | 4.40 | 8.39 | 8.39 |
| 2240 | O–O | 2.88 | 2.3 | 4.35 | 8.11 | 8.11 |
| 1740 | O–Mg | 1.98 | 6.9 | 2.90 | 2.18 | 3.93 |
| 1990 | O–Mg | 1.93 | 6.4 | 3.00 | 2.19 | 3.94 |
| 2240 | O–Mg | 1.93 | 6.4 | 3.05 | 2.20 | 3.97 |
| 1740 | O–S | 3.28 | 1.7 | 4.60 | 1.79 | 8.06 |
| 1990 | O–S | 3.43 | 1.7 | 4.60 | 1.82 | 8.21 |
| 2240 | O–S | 3.38 | 1.6 | 4.60 | 1.74 | 7.84 |
| 1740 | O–Sb | 1.98 | 7.3 | 2.70 | 1.16 | 2.62 |
| 1990 | O–Sb | 1.93 | 6.8 | 2.70 | 1.16 | 2.61 |
| 2240 | O–Sb | 1.93 | 6.3 | 2.75 | 1.15 | 2.58 |
| 1740 | Mg–Mg | 3.18 | 2.5 | 4.70 | 5.94 | 5.94 |
| 1990 | Mg–Mg | 3.23 | 2.6 | 4.60 | 5.71 | 5.71 |
| 2240 | Mg–Mg | 3.08 | 2.5 | 4.70 | 5.86 | 5.86 |
| 1740 | Mg–S | 2.48 | 2.7 | 3.60 | 0.90 | 2.25 |
| 1990 | Mg–S | 2.48 | 2.5 | 3.55 | 0.86 | 2.15 |
| 2240 | Mg–S | 2.43 | 2.3 | 3.75 | 0.89 | 2.22 |
| 1740 | Mg–Sb | 3.38 | 2.4 | 4.60 | 4.36 | 5.45 |
| 1990 | Mg–Sb | 3.43 | 2.2 | 4.60 | 4.12 | 5.15 |
| 2240 | Mg–Sb | 3.38 | 2.2 | 4.75 | 4.32 | 5.41 |
| 1740 | S–S | 3.68 | 2.0 | 5.15 | 2.93 | 2.93 |
| 1990 | S–S | 3.62 | 2.0 | 5.10 | 2.65 | 2.65 |
| 2240 | S–S | 3.78 | 1.8 | 5.25 | 2.89 | 2.89 |
| 1740 | S–Sb | 2.38 | 3.5 | 3.05 | 1.25 | 0.62 |
| 1990 | S–Sb | 2.43 | 3.6 | 3.25 | 1.49 | 0.75 |
| 2240 | S–Sb | 2.43 | 3.1 | 3.25 | 1.50 | 0.75 |

The same integral, out to about a covalent bond's length, shows bonds between elements that were given negative nominal charges, which those charges don't allow for. The crystal's are counted for as many atoms. All runs began from one melt, so any beyond the crystal's may have formed while that was made.

| T (K) | Pair | Within (Å) | Bonds in the box |
| --- | --- | --- | --- |
| crystal at rest | S–S | 2.40 | 0.0 |
| crystal at rest | O–S | 1.95 | 0.0 |
| 1740 | S–S | 2.40 | 0.7 |
| 2240 | O–S | 1.95 | 0.5 |
| 2240 | S–S | 2.40 | 0.9 |

## Diffusion

The mean squared displacement of O, in Å²:

| Time (ps) | 1740 K | 1990 K | 2240 K |
| --- | --- | --- | --- |
| 0.1 | 0.44 | 0.54 | 0.65 |
| 0.2 | 0.71 | 0.90 | 1.13 |
| 0.3 | 0.93 | 1.19 | 1.56 |
| 0.4 | 1.09 | 1.45 | 1.95 |
| 0.7 | 1.46 | 2.09 | 2.97 |
| 1.2 | 1.98 | 3.01 | 4.52 |
| 1.9 | 2.67 | 4.18 | 6.55 |
| 3.1 | 3.73 | 6.14 | 9.94 |
| 5.0 | 5.40 | 9.19 | 15.42 |
| 7.5 | 7.60 | 13.07 | 22.63 |
| 10.0 | 9.56 | 16.91 | 29.78 |
| 12.5 | 11.60 | 20.80 | 36.82 |
| 15.0 | 13.43 | 24.69 | 44.10 |
| 17.5 | 15.42 | 28.68 | 51.11 |
| 20.0 | 17.80 | 32.82 | 57.50 |

The mean squared displacement of Mg, in Å²:

| Time (ps) | 1740 K | 1990 K | 2240 K |
| --- | --- | --- | --- |
| 0.1 | 0.44 | 0.53 | 0.64 |
| 0.2 | 0.70 | 0.88 | 1.11 |
| 0.3 | 0.92 | 1.17 | 1.53 |
| 0.4 | 1.09 | 1.43 | 1.92 |
| 0.7 | 1.49 | 2.08 | 2.99 |
| 1.2 | 2.08 | 3.04 | 4.65 |
| 1.9 | 2.88 | 4.28 | 6.94 |
| 3.1 | 4.21 | 6.37 | 10.77 |
| 5.0 | 6.27 | 9.71 | 16.92 |
| 7.5 | 8.93 | 13.88 | 25.11 |
| 10.0 | 11.63 | 17.79 | 33.16 |
| 12.5 | 14.43 | 21.51 | 40.56 |
| 15.0 | 17.03 | 25.12 | 48.10 |
| 17.5 | 19.82 | 29.50 | 54.95 |
| 20.0 | 22.89 | 33.68 | 61.49 |

The mean squared displacement of S, in Å²:

| Time (ps) | 1740 K | 1990 K | 2240 K |
| --- | --- | --- | --- |
| 0.1 | 0.54 | 0.64 | 0.78 |
| 0.2 | 1.01 | 1.21 | 1.57 |
| 0.3 | 1.33 | 1.64 | 2.24 |
| 0.4 | 1.59 | 2.01 | 2.83 |
| 0.7 | 2.15 | 2.93 | 4.42 |
| 1.2 | 2.87 | 4.15 | 6.86 |
| 1.9 | 3.78 | 5.70 | 10.09 |
| 3.1 | 5.26 | 8.56 | 15.58 |
| 5.0 | 7.63 | 12.84 | 24.31 |
| 7.5 | 10.79 | 18.70 | 35.95 |
| 10.0 | 13.81 | 24.74 | 48.28 |
| 12.5 | 17.05 | 30.90 | 61.63 |
| 15.0 | 19.87 | 37.32 | 73.33 |
| 17.5 | 22.61 | 45.14 | 84.36 |
| 20.0 | 26.08 | 53.22 | 96.31 |

The mean squared displacement of Sb, in Å²:

| Time (ps) | 1740 K | 1990 K | 2240 K |
| --- | --- | --- | --- |
| 0.1 | 0.23 | 0.26 | 0.31 |
| 0.2 | 0.52 | 0.62 | 0.77 |
| 0.3 | 0.72 | 0.89 | 1.17 |
| 0.4 | 0.86 | 1.11 | 1.51 |
| 0.7 | 1.14 | 1.63 | 2.38 |
| 1.2 | 1.52 | 2.35 | 3.68 |
| 1.9 | 2.04 | 3.24 | 5.40 |
| 3.1 | 2.79 | 4.85 | 8.15 |
| 5.0 | 3.96 | 7.36 | 12.61 |
| 7.5 | 5.45 | 10.62 | 18.75 |
| 10.0 | 6.69 | 13.45 | 24.88 |
| 12.5 | 8.06 | 16.52 | 30.88 |
| 15.0 | 9.47 | 19.56 | 37.60 |
| 17.5 | 10.80 | 22.83 | 43.29 |
| 20.0 | 12.41 | 26.06 | 49.79 |

D is a sixth of the slope between a tenth and four tenths of the run, with an error from resampling the atoms. The table has it in 10⁻⁵ cm²/s, which is a tenth of an Å²/ps.

| Element | 1740 K | 1990 K | 2240 K |
| --- | --- | --- | --- |
| O | 1.35 ± 0.08 | 2.62 ± 0.14 | 4.70 ± 0.28 |
| Mg | 1.83 ± 0.15 | 2.63 ± 0.20 | 4.96 ± 0.39 |
| S | 2.02 ± 0.26 | 4.44 ± 0.60 | 8.04 ± 0.71 |
| Sb | 0.92 ± 0.09 | 2.06 ± 0.15 | 4.13 ± 0.32 |

## Viscosity

The viscosity is V/kT times the integral of a shear stress's correlation with itself. Five independent shear stresses were followed, each in two halves of the run, and the error is the standard error of those ten. The table has the integral in mPa s against its upper limit.

| Limit (ps) | 1740 K | 1990 K | 2240 K |
| --- | --- | --- | --- |
| 0.2 | 2.60 ± 0.10 | 2.06 ± 0.14 | 1.44 ± 0.09 |
| 0.4 | 3.74 ± 0.23 | 2.72 ± 0.29 | 1.67 ± 0.14 |
| 0.6 | 4.69 ± 0.34 | 3.32 ± 0.37 | 1.79 ± 0.17 |
| 0.8 | 5.45 ± 0.47 | 3.73 ± 0.50 | 1.80 ± 0.19 |
| 1.0 | 6.05 ± 0.56 | 4.17 ± 0.64 | 1.89 ± 0.20 |
| 1.2 | 6.59 ± 0.66 | 4.43 ± 0.74 | 1.89 ± 0.20 |
| 1.4 | 7.10 ± 0.77 | 4.78 ± 0.82 | 1.91 ± 0.22 |
| 1.6 | 7.63 ± 0.88 | 4.91 ± 0.90 | 1.88 ± 0.27 |
| 1.8 | 7.94 ± 0.99 | 5.04 ± 1.04 | 1.93 ± 0.31 |
| 2.0 | 8.07 ± 1.07 | 5.16 ± 1.16 | 1.97 ± 0.31 |
| 2.2 | 8.28 ± 1.16 | 5.31 ± 1.29 | 1.94 ± 0.34 |
| 2.4 | 8.47 ± 1.27 | 5.47 ± 1.41 | 1.99 ± 0.37 |
| 2.6 | 8.58 ± 1.38 | 5.56 ± 1.52 | 1.92 ± 0.34 |
| 2.8 | 8.82 ± 1.49 | 5.64 ± 1.64 | 1.90 ± 0.36 |
| 3.0 | 8.98 ± 1.59 | 5.91 ± 1.78 | 2.02 ± 0.36 |
| 3.2 | 9.07 ± 1.67 | 6.20 ± 1.94 | 2.11 ± 0.36 |
| 3.4 | 9.16 ± 1.73 | 6.54 ± 2.09 | 2.26 ± 0.39 |
| 3.6 | 9.22 ± 1.79 | 6.85 ± 2.23 | 2.29 ± 0.38 |
| 3.8 | 9.11 ± 1.81 | 7.21 ± 2.33 | 2.29 ± 0.40 |
| 4.0 | 8.99 ± 1.82 | 7.45 ± 2.44 | 2.29 ± 0.38 |

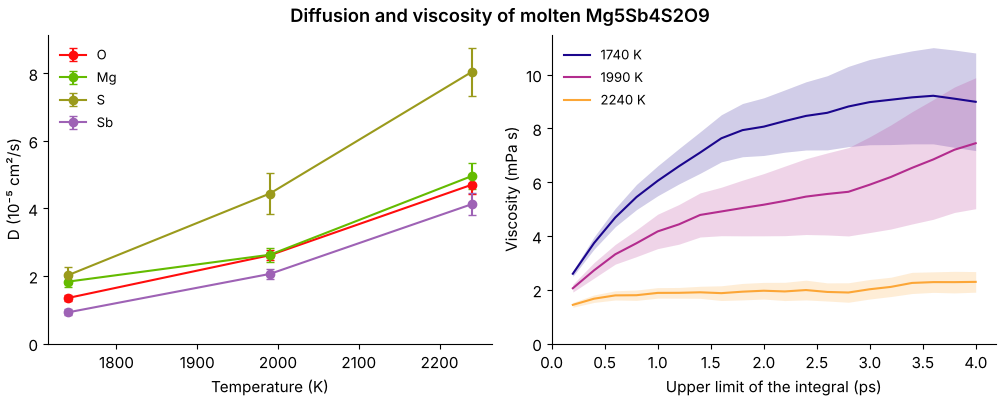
Each element's diffusion coefficient in molten Mg5Sb4S2O9 against temperature (left), and the Green–Kubo integral of its shear stress with its standard error (right). Its noise grows with the limit, so a viscosity is read from the first stretch that rises by under 15%, if there is one, and leaves out any later drift.

Noise grows with the limit, so the value taken is the mean over the first stretch, from 0.6, 1, 1.4 or 2 ps to twice that, in which the integral rises by under 15%. Half that stretch's change is added to its error in quadrature. Failing such a stretch the last is used, and gives only a lower limit if the rise is larger than the error. At 1740 K it is 8.79 ± 1.59 mPa s, from 2 to 4 ps. At 1990 K it is 6.12 ± 2.13 mPa s, from 2 to 4 ps. At 2240 K it is 1.84 ± 0.20 mPa s, from 0.6 to 1.2 ps.
